# The orderings of Ga2Ir3Pb3O12 on framework F1

The nominal charges in Ga2Ir3Pb3O12 are Ga +3, Ir +4, Pb +2 and O -2. This lists ways in which its elements can be arranged on one framework, each relaxed, atoms and cell together. These energies come from a learned interatomic potential, not from DFT, and are for static structures at zero pressure.

Framework F1 was taken from state S1. In its cell of 60 atoms, Ir and Pb share sites, which gives 48620 arrangements. With the shared sites taken as alike it has space group P1, and 3 symmetry operations map the cell on itself. 1116 distinct ones were relaxed. A lattice cluster expansion proposed most of them, by importance sampling, but every energy is the potential's own. In 3 the atoms left the framework as they relaxed.

The mean cell, in Å and degrees: a 7.851, b 8.969, c 10.618, α 80.6, β 85.2, γ 96.1
Its other atoms, in fractional coordinates:
Ga 0.113 0.309 0.597
Ga 0.262 0.467 0.256
Ga 0.447 0.641 0.923
Ga 0.592 0.796 0.590
Ga 0.784 0.977 0.258
Ga 0.927 0.131 0.924
O 0.540 0.446 0.897
O 0.513 0.990 0.602
O 0.086 0.224 0.792
O 0.741 0.043 0.850
O 0.003 0.487 0.620
O 0.250 0.414 0.434
O 0.318 0.415 0.662
O 0.421 0.126 0.805
O 0.362 0.258 0.250
O 0.913 0.619 0.834
O 0.234 0.535 0.879
O 0.339 0.213 0.021
O 0.876 0.779 0.222
O 0.836 0.326 0.942
O 0.431 0.553 0.122
O 0.070 0.379 0.187
O 0.333 0.818 0.945
O 0.586 0.746 0.766
O 0.653 0.756 0.992
O 0.758 0.473 0.139
O 0.690 0.588 0.585
O 0.240 0.951 0.162
O 0.569 0.870 0.208
O 0.623 0.567 0.345
O 0.211 0.110 0.569
O 0.182 0.659 0.263
O 0.761 0.884 0.453
O 0.404 0.706 0.521
O 0.667 0.154 0.282
O 0.915 0.081 0.097
O 0.987 0.086 0.325
O 0.091 0.798 0.473
O 0.038 0.926 0.914
O 0.578 0.288 0.492
O 0.905 0.202 0.548
O 0.990 0.873 0.681
The shared sites:
1 0.583 0.305 0.089
2 0.101 0.777 0.085
3 0.658 0.174 0.674
4 0.316 0.327 0.846
5 0.160 0.663 0.679
6 0.477 0.492 0.505
7 0.911 0.635 0.419
8 0.432 0.110 0.420
9 0.992 0.509 0.012
10 0.651 0.668 0.173
11 0.496 0.997 0.008
12 0.820 0.826 0.836
13 0.249 0.964 0.752
14 0.767 0.444 0.755
15 0.328 0.840 0.340
16 0.988 0.997 0.509
17 0.831 0.335 0.344
18 0.150 0.161 0.168

Each line gives the elements on the shared sites in that order, the space group before relaxing if it isn't P1, the number of arrangements that symmetry makes the same as this one, the relaxed volume in Å³/atom, and the energy in meV per atom above the lowest state of Ga2Ir3Pb3O12 that the search found. These are the 100 lowest of the 1116, in no order.

Pb Ir Ir Ir Pb Ir Pb Pb Pb Ir Pb Ir Pb Ir Pb Ir Pb Ir, ×3, 12.18, +20.0
Pb Pb Pb Ir Pb Ir Pb Ir Pb Ir Pb Ir Ir Pb Pb Ir Ir Ir, ×3, 12.14, +74.4
Pb Pb Ir Ir Ir Ir Pb Pb Ir Ir Pb Ir Pb Pb Ir Ir Pb Pb, ×3, 12.04, +69.4
Pb Pb Pb Ir Pb Ir Pb Pb Pb Ir Ir Ir Ir Pb Pb Ir Ir Ir, ×3, 12.05, +6.3
Pb Pb Pb Ir Pb Ir Ir Pb Pb Ir Pb Ir Pb Ir Ir Ir Pb Ir, ×3, 12.04, +56.3
Pb Pb Pb Ir Pb Ir Pb Pb Ir Ir Pb Ir Ir Ir Pb Ir Pb Ir, ×3, 12.06, +39.4
Ir Pb Pb Ir Pb Ir Pb Pb Ir Ir Pb Ir Ir Pb Ir Ir Pb Pb, ×3, 11.93, +66.3
Pb Ir Pb Ir Pb Ir Pb Pb Pb Ir Pb Ir Pb Ir Ir Ir Pb Ir, ×3, 12.09, +6.4
Pb Ir Pb Ir Ir Ir Pb Pb Pb Ir Pb Ir Pb Pb Pb Ir Ir Ir, ×3, 12.00, +36.2
Pb Pb Pb Pb Ir Ir Pb Ir Pb Ir Ir Ir Pb Ir Pb Pb Ir Ir, ×3, 11.77, +59.1
Pb Ir Ir Ir Pb Ir Pb Pb Pb Ir Pb Pb Pb Ir Ir Ir Pb Ir, ×3, 12.10, +33.3
Pb Ir Ir Ir Pb Ir Pb Pb Ir Ir Pb Ir Pb Pb Ir Ir Pb Pb, ×3, 12.08, +30.9
Pb Pb Pb Pb Pb Ir Ir Ir Pb Ir Ir Ir Pb Pb Pb Ir Ir Ir, ×3, 12.09, +68.0
Pb Pb Ir Ir Pb Ir Pb Pb Ir Ir Ir Ir Pb Pb Ir Pb Pb Ir, ×3, 12.07, +72.5
Pb Ir Pb Ir Pb Ir Pb Ir Ir Ir Pb Pb Pb Ir Pb Ir Pb Ir, ×3, 12.14, +34.1
Pb Ir Pb Pb Ir Ir Pb Pb Pb Ir Ir Ir Pb Ir Pb Ir Ir Pb, ×3, 11.75, +62.8
Pb Pb Ir Ir Pb Pb Pb Pb Ir Ir Pb Ir Pb Pb Ir Ir Ir Ir, ×3, 11.94, +63.5
Pb Pb Ir Ir Pb Ir Pb Pb Ir Pb Pb Ir Ir Pb Ir Ir Pb Ir, ×3, 11.95, +49.4
Pb Ir Ir Ir Pb Ir Pb Pb Pb Ir Pb Pb Pb Pb Ir Ir Ir Ir, ×3, 12.03, +66.9
Pb Ir Pb Pb Ir Ir Pb Ir Pb Ir Ir Pb Pb Ir Pb Pb Ir Ir, ×3, 11.69, +72.2
Pb Pb Ir Ir Pb Ir Pb Pb Pb Ir Pb Ir Pb Ir Ir Ir Pb Ir, ×3, 12.13, +19.8
Ir Ir Pb Pb Pb Ir Pb Pb Pb Ir Pb Ir Pb Ir Ir Ir Pb Ir, ×3, 12.05, +57.2
Ir Pb Pb Ir Ir Ir Ir Pb Pb Ir Pb Ir Ir Pb Pb Ir Pb Pb, ×3, 12.12, +36.1
Ir Ir Pb Ir Pb Ir Pb Pb Pb Ir Pb Ir Pb Ir Pb Ir Pb Ir, ×3, 12.19, +43.9
Pb Pb Ir Ir Pb Ir Pb Ir Pb Ir Pb Ir Pb Ir Pb Ir Pb Ir, ×3, 12.17, +20.3
Pb Ir Pb Pb Ir Ir Pb Ir Pb Ir Pb Ir Pb Ir Pb Ir Pb Ir, ×3, 12.09, +45.6
Pb Pb Ir Ir Pb Ir Pb Pb Pb Ir Ir Ir Pb Ir Pb Ir Pb Ir, ×3, 12.29, +67.0
Pb Pb Ir Ir Pb Ir Ir Ir Pb Pb Pb Ir Pb Pb Ir Ir Pb Ir, ×3, 12.11, +64.0
Pb Ir Pb Ir Pb Ir Pb Ir Pb Ir Pb Pb Pb Pb Ir Ir Ir Ir, ×3, 12.21, +74.5
Pb Pb Pb Ir Ir Ir Pb Pb Ir Ir Pb Ir Pb Ir Pb Ir Pb Ir, ×3, 12.08, +53.4
Pb Pb Pb Ir Ir Ir Pb Pb Pb Ir Ir Ir Pb Pb Pb Ir Ir Ir, ×1, 12.04, +0.4
Pb Pb Pb Ir Pb Ir Pb Pb Pb Ir Ir Ir Pb Ir Ir Ir Pb Ir, ×3, 12.10, +47.9
Pb Pb Pb Ir Pb Ir Ir Pb Ir Ir Pb Ir Pb Ir Pb Ir Pb Ir, ×3, 12.03, +55.1
Pb Pb Ir Ir Pb Ir Ir Pb Ir Pb Pb Ir Pb Pb Ir Ir Pb Ir, ×3, 11.94, +44.2
Ir Ir Ir Ir Pb Ir Pb Ir Pb Ir Pb Ir Pb Pb Pb Ir Pb Pb, ×3, 12.04, +61.2
Pb Ir Ir Ir Pb Ir Pb Pb Ir Ir Pb Ir Pb Pb Ir Pb Pb Ir, ×3, 12.08, +31.5
Pb Ir Ir Ir Pb Ir Ir Pb Pb Ir Pb Ir Pb Pb Ir Ir Pb Pb, ×3, 11.99, +65.8
Pb Ir Pb Ir Pb Ir Pb Ir Pb Ir Pb Ir Pb Ir Pb Ir Pb Ir, ×1, 12.20, +1.1
Pb Pb Pb Ir Pb Ir Ir Ir Pb Ir Pb Ir Pb Ir Pb Ir Pb Ir, ×3, 12.16, +49.5
Pb Ir Pb Ir Ir Ir Pb Ir Pb Ir Pb Pb Pb Pb Pb Ir Ir Ir, ×3, 11.90, +56.3
Pb Ir Pb Ir Pb Ir Pb Ir Pb Ir Pb Pb Pb Ir Ir Ir Pb Ir, ×3, 12.15, +31.3
Pb Pb Ir Ir Pb Ir Ir Pb Ir Ir Pb Ir Pb Pb Ir Pb Pb Ir, ×3, 11.94, +49.2
Pb Pb Ir Ir Pb Pb Pb Ir Ir Ir Pb Ir Pb Ir Pb Ir Pb Ir, ×3, 12.09, +34.1
Pb Pb Pb Ir Pb Ir Pb Ir Pb Ir Pb Ir Pb Pb Ir Ir Ir Ir, ×3, 12.25, +65.0
Pb Pb Pb Ir Ir Ir Pb Ir Pb Ir Pb Ir Pb Ir Pb Ir Pb Ir, ×3, 12.18, +34.5
Pb Pb Pb Ir Pb Ir Ir Pb Pb Ir Pb Ir Ir Ir Pb Ir Pb Ir, ×3, 12.13, +73.8
Ir Pb Pb Ir Pb Ir Pb Pb Pb Ir Pb Ir Pb Ir Ir Ir Pb Ir, ×3, 12.05, +46.2
Pb Pb Pb Ir Pb Ir Ir Pb Pb Ir Ir Ir Pb Ir Pb Ir Pb Ir, ×3, 12.09, +65.1
Pb Ir Ir Ir Pb Ir Pb Pb Ir Pb Pb Ir Pb Pb Ir Ir Pb Ir, ×3, 12.08, +35.3
Pb Ir Ir Ir Pb Ir Pb Pb Ir Ir Pb Pb Pb Ir Ir Ir Pb Pb, ×3, 12.14, +54.3
Pb Ir Ir Ir Pb Ir Pb Pb Pb Ir Pb Ir Pb Pb Ir Ir Pb Ir, ×3, 12.05, +6.3
Pb Pb Pb Ir Pb Ir Pb Pb Ir Ir Ir Ir Pb Pb Ir Ir Pb Ir, ×3, 12.05, +55.7
Ir Pb Pb Ir Pb Ir Ir Pb Ir Ir Pb Ir Pb Pb Pb Ir Pb Ir, ×3, 11.98, +58.0
Pb Ir Pb Pb Ir Pb Pb Ir Pb Ir Pb Ir Pb Ir Pb Ir Ir Ir, ×3, 11.87, +72.0
Ir Ir Pb Ir Pb Ir Pb Pb Ir Ir Pb Pb Pb Pb Ir Ir Pb Ir, ×3, 12.09, +69.9
Ir Ir Pb Ir Pb Ir Pb Pb Ir Ir Pb Ir Pb Pb Pb Ir Pb Ir, ×3, 12.17, +54.4
Ir Ir Pb Ir Pb Ir Pb Ir Pb Pb Pb Ir Pb Ir Pb Ir Pb Ir, ×3, 12.16, +71.4
Pb Pb Ir Pb Pb Ir Pb Pb Ir Ir Ir Ir Pb Pb Ir Ir Pb Ir, ×3, 12.04, +64.9
Pb Ir Pb Ir Pb Ir Pb Ir Pb Ir Pb Ir Ir Pb Pb Ir Pb Ir, ×3, 12.15, +60.4
Pb Pb Ir Ir Pb Ir Ir Pb Pb Ir Pb Ir Pb Pb Ir Ir Pb Ir, ×3, 11.98, +35.9
Pb Pb Ir Ir Pb Ir Pb Pb Ir Ir Ir Ir Pb Pb Pb Ir Pb Ir, ×3, 12.04, +59.1
Pb Pb Pb Ir Ir Ir Pb Ir Pb Ir Ir Ir Pb Pb Pb Pb Ir Ir, ×3, 11.87, +38.6
Pb Ir Ir Ir Pb Ir Pb Pb Pb Ir Pb Ir Pb Pb Ir Pb Ir Ir, ×3, 12.01, +68.9
Pb Pb Pb Ir Pb Ir Pb Ir Pb Ir Ir Ir Pb Pb Ir Ir Pb Ir, ×3, 12.22, +65.8
Pb Pb Pb Ir Ir Ir Pb Pb Ir Ir Ir Ir Pb Pb Pb Ir Pb Ir, ×3, 12.04, +73.1
Ir Pb Pb Ir Pb Ir Ir Pb Pb Ir Pb Ir Ir Pb Pb Ir Pb Ir, ×1, 12.03, +71.4
Pb Pb Ir Ir Pb Pb Ir Pb Ir Ir Pb Ir Pb Pb Ir Ir Pb Ir, ×3, 11.94, +40.0
Pb Ir Pb Ir Ir Ir Pb Pb Pb Ir Ir Ir Pb Pb Pb Ir Ir Pb, ×3, 11.87, +47.8
Pb Pb Ir Ir Ir Pb Pb Pb Ir Ir Pb Ir Pb Pb Ir Ir Pb Ir, ×3, 11.95, +70.3
Pb Ir Pb Ir Pb Ir Pb Pb Pb Ir Pb Ir Pb Ir Pb Ir Ir Ir, ×3, 12.15, +31.6
Pb Ir Ir Ir Pb Pb Pb Pb Ir Ir Pb Ir Pb Pb Ir Ir Pb Ir, ×3, 12.08, +25.4
Ir Pb Ir Ir Pb Ir Pb Pb Ir Ir Pb Ir Pb Pb Pb Ir Pb Ir, ×3, 11.99, +35.6
Pb Pb Pb Ir Pb Ir Ir Ir Ir Ir Pb Pb Pb Pb Ir Ir Pb Ir, ×3, 12.09, +64.7
Pb Pb Ir Ir Pb Ir Pb Pb Pb Ir Ir Ir Ir Pb Pb Ir Pb Ir, ×3, 12.05, +71.6
Pb Pb Ir Ir Pb Ir Pb Ir Pb Ir Pb Ir Pb Pb Ir Ir Pb Ir, ×3, 12.13, +19.8
Ir Pb Ir Ir Pb Ir Ir Pb Pb Ir Pb Ir Pb Pb Pb Ir Pb Ir, ×3, 12.02, +55.3
Pb Pb Ir Ir Pb Ir Ir Pb Ir Ir Pb Ir Pb Pb Pb Ir Pb Ir, ×3, 12.02, +31.0
Pb Ir Ir Ir Pb Ir Pb Pb Ir Ir Pb Pb Pb Pb Ir Ir Pb Ir, ×3, 12.08, +27.0
Ir Ir Ir Ir Pb Ir Pb Pb Pb Ir Pb Ir Pb Pb Pb Ir Pb Ir, ×3, 12.09, +34.1
Pb Ir Ir Pb Pb Ir Pb Pb Ir Ir Pb Ir Pb Pb Ir Ir Pb Ir, ×3, 12.08, +32.9
Pb Ir Ir Ir Pb Pb Pb Ir Ir Ir Pb Pb Pb Pb Ir Ir Pb Ir, ×3, 12.14, +49.5
Pb Ir Pb Ir Pb Ir Pb Ir Pb Ir Pb Pb Pb Ir Pb Ir Ir Ir, ×3, 12.10, +48.0
Ir Pb Pb Ir Pb Ir Ir Pb Pb Ir Pb Ir Pb Pb Ir Ir Pb Ir, ×3, 11.96, +57.5
Ir Pb Pb Ir Ir Ir Pb Pb Pb Ir Pb Ir Pb Pb Ir Ir Pb Ir, ×3, 12.06, +70.2
Pb Pb Pb Ir Ir Ir Pb Pb Ir Ir Pb Ir Pb Pb Ir Ir Pb Ir, ×3, 12.13, +61.3
Ir Pb Ir Ir Pb Pb Pb Pb Ir Ir Pb Ir Pb Pb Ir Ir Pb Ir, ×3, 11.94, +45.9
Ir Ir Pb Ir Ir Ir Pb Pb Pb Ir Pb Ir Pb Pb Pb Ir Pb Ir, ×3, 12.15, +54.3
Pb Pb Ir Ir Ir Ir Pb Ir Pb Ir Pb Ir Pb Pb Pb Ir Pb Ir, ×3, 12.09, +50.0
Pb Ir Pb Ir Pb Ir Ir Pb Ir Ir Pb Ir Pb Pb Pb Ir Pb Ir, ×3, 12.18, +60.3
Pb Pb Ir Ir Ir Ir Pb Pb Pb Ir Ir Ir Pb Pb Pb Ir Pb Ir, ×3, 12.06, +72.5
Pb Ir Ir Ir Pb Ir Pb Pb Ir Ir Pb Ir Pb Ir Pb Pb Pb Ir, ×3, 12.19, +44.8
Pb Ir Ir Pb Pb Ir Pb Pb Ir Ir Pb Ir Pb Ir Ir Pb Pb Ir, ×3, 12.12, +61.9
Pb Pb Pb Ir Pb Ir Pb Ir Pb Ir Pb Ir Ir Ir Ir Ir Pb Pb, ×3, 12.15, +71.0
Pb Pb Ir Ir Pb Ir Pb Pb Ir Ir Pb Ir Pb Pb Ir Ir Pb Ir, ×1, 12.04, +0.4
Pb Pb Pb Ir Pb Ir Pb Ir Pb Ir Pb Ir Pb Ir Pb Ir Ir Ir, ×3, 12.12, +35.9
Pb Pb Pb Ir Pb Ir Pb Ir Ir Ir Ir Ir Pb Pb Pb Ir Pb Ir, ×3, 12.09, +45.7
Pb Pb Ir Ir Pb Ir Pb Pb Ir Ir Pb Ir Pb Pb Ir Pb Ir Ir, ×3, 12.06, +65.8
Pb Pb Ir Ir Pb Pb Pb Pb Ir Ir Pb Ir Ir Pb Ir Ir Pb Ir, ×3, 11.95, +46.8
Pb Pb Ir Ir Pb Ir Pb Ir Pb Ir Pb Ir Pb Ir Ir Pb Pb Ir, ×3, 12.19, +49.2
Ir Pb Ir Ir Pb Pb Ir Pb Ir Ir Pb Ir Pb Pb Pb Ir Pb Ir, ×3, 11.96, +68.7

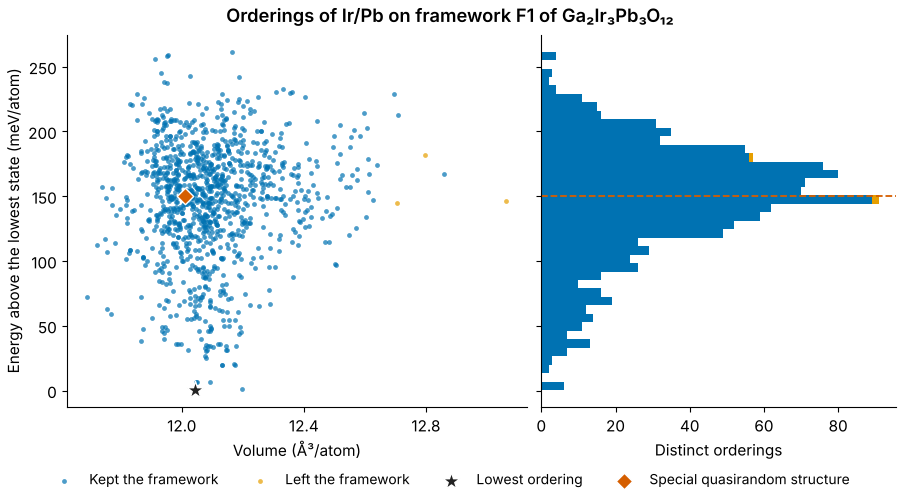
A sample of 1,116 orderings of Ir/Pb in the 60-atom cell of framework F1, weighted towards low energies, lies from +0.4 to +261.7 meV/atom once relaxed. The special quasirandom structure lies at +149.9. In 3 the atoms left the framework.
